# The melt: density, structure, diffusion and viscosity: CaNi5Sn3, polymorph S1

CaNi5Sn3 is treated as an alloy, with no charges.

Classical molecular dynamics of the melt in a learned interatomic potential, with diffusion from mean squared displacements and viscosity from the Green–Kubo relation. A melt has no memory of a polymorph, so this holds for the composition. The box holds 216 atoms for 82 ps, so the melt cannot part into two liquids or lose a gas as a real one might, and diffusion in so small a box is somewhat too slow. The nuclei are classical, and the potential has no explicit electrons.

A box of 216 atoms was melted at 2109 K and drawn out into a cube. Copies were run at 1.05, 1.2 and 1.35 times 1530 K, from which a slab of polymorph S1 showed signs of melting beside its melt in the runs on the crystal. The melting point may lie well below that. Each settled for 12 ps and was measured for 20 ps at zero pressure, and then ran for 50 ps at its mean volume with a weak thermostat. The time step was 3 fs.

A run is left out if it swelled to over 2.5 times the volume of the crystal at rest, as when something boils off, or if its volume drifted steadily by over 6% from the first three tenths of the measured stretch to the last three. So is any run hotter than one that swelled.

| T (K) | Volume over the crystal's | Drift (%) | Kept |
| --- | --- | --- | --- |
| 1610 | 1.13 ± 0.01 | 0.9 | yes |
| 1840 | 1.15 ± 0.01 | -0.5 | yes |
| 2070 | 1.18 ± 0.01 | 1.2 | yes |

## Density and heat capacity

The enthalpy is measured from the crystal at rest, whose volume is 16.44 Å³ per atom. Errors are from five blocks, and are doubled, since a melt's blocks are correlated. The density is 1.66054 × 76.631/V, where 76.631 is the mean atomic mass.

| T set (K) | T found (K) | Enthalpy (meV/atom) | V (Å³/atom) | Density (g/cm³) |
| --- | --- | --- | --- | --- |
| 1610 | 1631 | 660.6 ± 7.4 | 18.60 ± 0.11 | 6.842 ± 0.042 |
| 1840 | 1820 | 734.2 ± 14.4 | 18.96 ± 0.08 | 6.713 ± 0.029 |
| 2070 | 2073 | 825.1 ± 18.5 | 19.41 ± 0.11 | 6.556 ± 0.037 |

A melt that is still settling, or boiling, shows a drift. These are successive tenths of each measured stretch, as the enthalpy and V.

| Tenth | 1610 K | 1840 K | 2070 K |
| --- | --- | --- | --- |
| 1 | 642.2, 18.33 | 756.0, 19.06 | 821.8, 19.34 |
| 2 | 666.6, 18.64 | 761.3, 19.07 | 795.0, 19.19 |
| 3 | 674.7, 18.69 | 731.3, 18.94 | 796.4, 19.33 |
| 4 | 656.7, 18.55 | 711.8, 18.72 | 806.4, 19.28 |
| 5 | 653.7, 18.54 | 728.8, 18.92 | 817.8, 19.48 |
| 6 | 653.2, 18.55 | 742.2, 19.12 | 847.5, 19.52 |
| 7 | 656.8, 18.47 | 710.7, 18.99 | 819.5, 19.39 |
| 8 | 657.1, 18.57 | 725.2, 18.87 | 840.2, 19.48 |
| 9 | 688.0, 18.85 | 719.7, 18.77 | 852.3, 19.63 |
| 10 | 657.3, 18.77 | 754.7, 19.12 | 853.9, 19.46 |

A straight line's slope is Σ (T − T̄) y / Σ (T − T̄)², with the temperatures found, and its error is from the points' errors or their scatter, whichever is larger. With y = ln V the expansion is 9.52/98365 = 97 ± 19 × 10⁻⁶/K, and with y the enthalpy the heat capacity is 36532/98365 = 0.3714 meV/K per atom, or 4.31 ± 0.54 k.

## Structure

g(r) is the density of one element's atoms at a distance r from another's, over their mean density. It was gathered in steps of 0.05 Å, and is printed in steps of 0.1 Å from the first that isn't empty.

At 1610 K:

| r (Å) | Ca–Ca | Ca–Ni | Ca–Sn | Ni–Ni | Ni–Sn | Sn–Sn |
| --- | --- | --- | --- | --- | --- | --- |
| 1.95 | 0 | 0 | 0 | 0.01 | 0 | 0 |
| 2.05 | 0 | 0 | 0 | 0.10 | 0 | 0 |
| 2.15 | 0 | 0.01 | 0 | 0.50 | 0.05 | 0 |
| 2.25 | 0 | 0.02 | 0 | 1.36 | 0.51 | 0 |
| 2.35 | 0 | 0.09 | 0 | 2.18 | 1.73 | 0 |
| 2.45 | 0 | 0.28 | 0 | 2.52 | 3.15 | 0 |
| 2.55 | 0 | 0.63 | 0 | 2.41 | 3.95 | 0.03 |
| 2.65 | 0 | 1.03 | 0.05 | 2.08 | 3.63 | 0.12 |
| 2.75 | 0.01 | 1.50 | 0.22 | 1.72 | 2.90 | 0.33 |
| 2.85 | 0.01 | 1.80 | 0.70 | 1.32 | 2.13 | 0.61 |
| 2.95 | 0.11 | 1.95 | 1.42 | 1.12 | 1.59 | 0.94 |
| 3.05 | 0.18 | 1.96 | 2.22 | 0.89 | 1.21 | 1.24 |
| 3.15 | 0.27 | 1.75 | 2.75 | 0.73 | 0.92 | 1.31 |
| 3.25 | 0.60 | 1.64 | 2.84 | 0.62 | 0.72 | 1.43 |
| 3.35 | 0.79 | 1.40 | 2.85 | 0.60 | 0.60 | 1.36 |
| 3.45 | 0.97 | 1.19 | 2.55 | 0.57 | 0.53 | 1.33 |
| 3.55 | 1.49 | 1.05 | 2.17 | 0.55 | 0.50 | 1.24 |
| 3.65 | 1.49 | 0.89 | 1.84 | 0.58 | 0.46 | 1.14 |
| 3.75 | 1.35 | 0.78 | 1.47 | 0.65 | 0.48 | 1.15 |
| 3.85 | 1.42 | 0.73 | 1.24 | 0.70 | 0.49 | 1.15 |
| 3.95 | 1.43 | 0.68 | 0.99 | 0.78 | 0.53 | 1.03 |
| 4.05 | 1.18 | 0.67 | 0.83 | 0.89 | 0.59 | 1.10 |
| 4.15 | 1.11 | 0.61 | 0.74 | 0.99 | 0.68 | 1.07 |
| 4.25 | 0.99 | 0.66 | 0.67 | 1.08 | 0.75 | 1.04 |
| 4.35 | 0.90 | 0.68 | 0.61 | 1.14 | 0.85 | 1.13 |
| 4.45 | 0.85 | 0.73 | 0.57 | 1.23 | 0.93 | 1.12 |
| 4.55 | 0.83 | 0.81 | 0.62 | 1.27 | 1.02 | 1.14 |
| 4.65 | 0.78 | 0.88 | 0.58 | 1.28 | 1.09 | 1.17 |
| 4.75 | 0.66 | 0.93 | 0.62 | 1.32 | 1.13 | 1.20 |
| 4.85 | 0.77 | 1.05 | 0.69 | 1.30 | 1.16 | 1.13 |
| 4.95 | 0.61 | 1.08 | 0.76 | 1.27 | 1.17 | 1.11 |
| 5.05 | 0.89 | 1.16 | 0.82 | 1.19 | 1.16 | 1.11 |
| 5.15 | 0.83 | 1.20 | 0.89 | 1.15 | 1.12 | 1.01 |
| 5.25 | 0.86 | 1.25 | 0.92 | 1.07 | 1.10 | 0.98 |
| 5.35 | 0.95 | 1.25 | 0.96 | 0.98 | 1.03 | 0.92 |
| 5.45 | 1.07 | 1.26 | 0.98 | 0.94 | 1.01 | 0.88 |
| 5.55 | 1.17 | 1.23 | 1.01 | 0.89 | 1.02 | 0.85 |
| 5.65 | 1.20 | 1.20 | 1.02 | 0.85 | 1.00 | 0.79 |
| 5.75 | 1.16 | 1.17 | 1.06 | 0.81 | 0.97 | 0.82 |
| 5.85 | 1.19 | 1.12 | 1.04 | 0.82 | 0.97 | 0.84 |
| 5.95 | 1.38 | 1.09 | 1.02 | 0.83 | 0.97 | 0.87 |

At 1840 K:

| r (Å) | Ca–Ca | Ca–Ni | Ca–Sn | Ni–Ni | Ni–Sn | Sn–Sn |
| --- | --- | --- | --- | --- | --- | --- |
| 1.95 | 0 | 0 | 0 | 0.02 | 0 | 0 |
| 2.05 | 0 | 0 | 0 | 0.17 | 0 | 0 |
| 2.15 | 0 | 0.01 | 0 | 0.66 | 0.09 | 0 |
| 2.25 | 0 | 0.04 | 0 | 1.44 | 0.61 | 0 |
| 2.35 | 0 | 0.13 | 0 | 2.11 | 1.80 | 0 |
| 2.45 | 0 | 0.35 | 0 | 2.34 | 3.08 | 0 |
| 2.55 | 0 | 0.76 | 0.01 | 2.27 | 3.60 | 0.05 |
| 2.65 | 0 | 1.17 | 0.08 | 1.99 | 3.33 | 0.18 |
| 2.75 | 0.05 | 1.58 | 0.29 | 1.61 | 2.75 | 0.43 |
| 2.85 | 0.03 | 1.81 | 0.76 | 1.30 | 2.10 | 0.78 |
| 2.95 | 0.12 | 1.93 | 1.46 | 1.07 | 1.58 | 1.01 |
| 3.05 | 0.24 | 1.95 | 2.11 | 0.86 | 1.22 | 1.26 |
| 3.15 | 0.33 | 1.75 | 2.49 | 0.77 | 0.94 | 1.36 |
| 3.25 | 0.62 | 1.65 | 2.74 | 0.70 | 0.78 | 1.36 |
| 3.35 | 0.70 | 1.43 | 2.73 | 0.60 | 0.68 | 1.30 |
| 3.45 | 1.05 | 1.27 | 2.30 | 0.58 | 0.57 | 1.29 |
| 3.55 | 1.08 | 1.13 | 2.09 | 0.58 | 0.57 | 1.26 |
| 3.65 | 1.28 | 0.94 | 1.78 | 0.62 | 0.52 | 1.21 |
| 3.75 | 1.18 | 0.88 | 1.51 | 0.65 | 0.53 | 1.11 |
| 3.85 | 1.21 | 0.79 | 1.25 | 0.73 | 0.56 | 1.05 |
| 3.95 | 1.13 | 0.76 | 1.06 | 0.77 | 0.57 | 1.04 |
| 4.05 | 1.01 | 0.68 | 0.90 | 0.89 | 0.61 | 1.01 |
| 4.15 | 1.02 | 0.69 | 0.84 | 0.97 | 0.69 | 1.06 |
| 4.25 | 1.01 | 0.71 | 0.76 | 1.03 | 0.77 | 1.08 |
| 4.35 | 0.90 | 0.74 | 0.70 | 1.09 | 0.85 | 1.07 |
| 4.45 | 0.78 | 0.74 | 0.65 | 1.16 | 0.93 | 1.12 |
| 4.55 | 0.72 | 0.81 | 0.65 | 1.23 | 1.00 | 1.11 |
| 4.65 | 0.70 | 0.87 | 0.68 | 1.23 | 1.08 | 1.12 |
| 4.75 | 0.69 | 0.98 | 0.70 | 1.27 | 1.10 | 1.13 |
| 4.85 | 0.71 | 1.04 | 0.72 | 1.24 | 1.15 | 1.15 |
| 4.95 | 0.78 | 1.06 | 0.78 | 1.23 | 1.13 | 1.13 |
| 5.05 | 0.81 | 1.15 | 0.81 | 1.15 | 1.14 | 1.07 |
| 5.15 | 0.89 | 1.19 | 0.89 | 1.11 | 1.09 | 1.01 |
| 5.25 | 0.92 | 1.20 | 0.89 | 1.05 | 1.08 | 1.00 |
| 5.35 | 0.97 | 1.21 | 0.94 | 1.00 | 1.06 | 0.93 |
| 5.45 | 1.15 | 1.22 | 0.97 | 0.94 | 1.05 | 0.88 |
| 5.55 | 1.15 | 1.22 | 1.00 | 0.91 | 1.04 | 0.86 |
| 5.65 | 1.16 | 1.19 | 1.02 | 0.89 | 1.01 | 0.86 |
| 5.75 | 1.08 | 1.15 | 1.02 | 0.86 | 1.00 | 0.84 |
| 5.85 | 1.23 | 1.08 | 1.03 | 0.84 | 0.99 | 0.86 |
| 5.95 | 1.24 | 1.05 | 1.01 | 0.88 | 0.99 | 0.88 |

At 2070 K:

| r (Å) | Ca–Ca | Ca–Ni | Ca–Sn | Ni–Ni | Ni–Sn | Sn–Sn |
| --- | --- | --- | --- | --- | --- | --- |
| 1.95 | 0 | 0 | 0 | 0.03 | 0 | 0 |
| 2.05 | 0 | 0.01 | 0 | 0.25 | 0.01 | 0 |
| 2.15 | 0 | 0.02 | 0 | 0.78 | 0.13 | 0 |
| 2.25 | 0 | 0.07 | 0 | 1.51 | 0.71 | 0 |
| 2.35 | 0 | 0.17 | 0 | 2.12 | 1.86 | 0 |
| 2.45 | 0 | 0.44 | 0 | 2.28 | 2.96 | 0.01 |
| 2.55 | 0 | 0.80 | 0.02 | 2.23 | 3.27 | 0.06 |
| 2.65 | 0 | 1.29 | 0.11 | 1.86 | 3.15 | 0.20 |
| 2.75 | 0.05 | 1.53 | 0.40 | 1.61 | 2.65 | 0.49 |
| 2.85 | 0.05 | 1.81 | 0.90 | 1.31 | 2.03 | 0.77 |
| 2.95 | 0.17 | 1.89 | 1.43 | 1.05 | 1.59 | 1.10 |
| 3.05 | 0.24 | 1.76 | 2.01 | 0.89 | 1.26 | 1.30 |
| 3.15 | 0.38 | 1.69 | 2.40 | 0.76 | 1.00 | 1.27 |
| 3.25 | 0.66 | 1.61 | 2.58 | 0.71 | 0.86 | 1.35 |
| 3.35 | 0.80 | 1.39 | 2.44 | 0.65 | 0.70 | 1.30 |
| 3.45 | 1.02 | 1.23 | 2.27 | 0.62 | 0.66 | 1.27 |
| 3.55 | 1.27 | 1.08 | 1.99 | 0.60 | 0.58 | 1.15 |
| 3.65 | 1.38 | 1.03 | 1.69 | 0.67 | 0.57 | 1.19 |
| 3.75 | 1.30 | 0.85 | 1.42 | 0.68 | 0.57 | 1.17 |
| 3.85 | 1.08 | 0.79 | 1.28 | 0.74 | 0.57 | 1.07 |
| 3.95 | 1.03 | 0.77 | 1.07 | 0.80 | 0.62 | 1.02 |
| 4.05 | 1.18 | 0.72 | 0.96 | 0.86 | 0.67 | 1.05 |
| 4.15 | 1.01 | 0.74 | 0.85 | 0.97 | 0.73 | 1.05 |
| 4.25 | 1.05 | 0.71 | 0.80 | 1.02 | 0.78 | 1.08 |
| 4.35 | 0.87 | 0.75 | 0.71 | 1.08 | 0.86 | 1.06 |
| 4.45 | 0.82 | 0.78 | 0.72 | 1.13 | 0.90 | 1.10 |
| 4.55 | 0.75 | 0.83 | 0.72 | 1.17 | 0.99 | 1.07 |
| 4.65 | 0.80 | 0.90 | 0.70 | 1.25 | 1.03 | 1.13 |
| 4.75 | 0.69 | 0.96 | 0.71 | 1.23 | 1.09 | 1.09 |
| 4.85 | 0.75 | 0.99 | 0.77 | 1.26 | 1.11 | 1.11 |
| 4.95 | 0.82 | 1.06 | 0.80 | 1.18 | 1.11 | 1.08 |
| 5.05 | 0.83 | 1.11 | 0.89 | 1.16 | 1.10 | 1.06 |
| 5.15 | 0.82 | 1.16 | 0.90 | 1.13 | 1.08 | 1.05 |
| 5.25 | 0.97 | 1.18 | 0.94 | 1.04 | 1.07 | 1.01 |
| 5.35 | 0.93 | 1.16 | 1.01 | 1.00 | 1.05 | 0.90 |
| 5.45 | 0.95 | 1.21 | 1.01 | 0.96 | 1.03 | 0.93 |
| 5.55 | 1.00 | 1.19 | 1.04 | 0.90 | 1.02 | 0.89 |
| 5.65 | 1.12 | 1.20 | 1.02 | 0.90 | 0.99 | 0.85 |
| 5.75 | 1.19 | 1.17 | 1.00 | 0.88 | 1.00 | 0.88 |
| 5.85 | 1.10 | 1.11 | 1.04 | 0.87 | 0.99 | 0.91 |
| 5.95 | 1.20 | 1.08 | 1.01 | 0.87 | 0.99 | 0.90 |

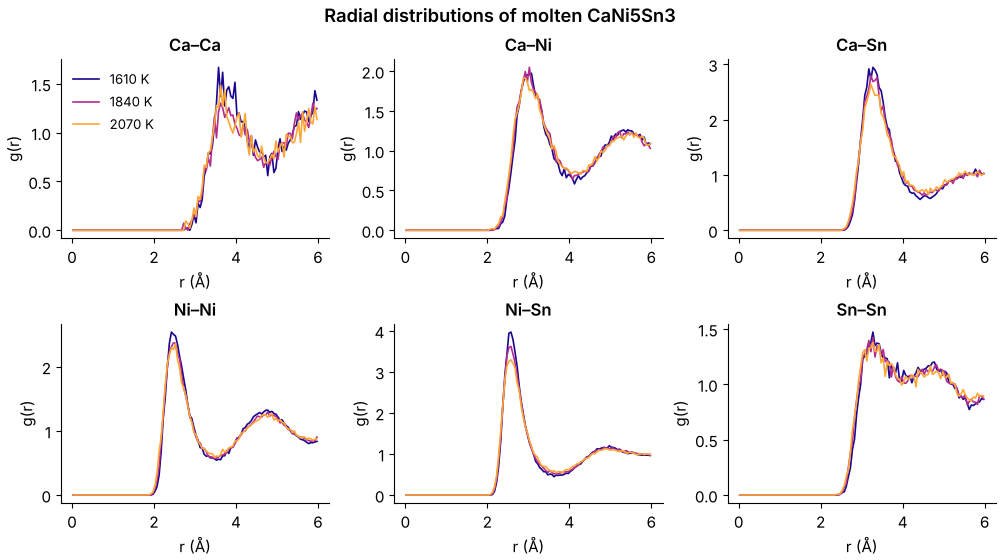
The radial distribution of each pair of elements in molten CaNi5Sn3, at 1610, 1840 and 2070 K.

The number of neighbours is the integral of 4πr²ρ g(r) out to the minimum after the first peak, on the finer steps. A peak under 0.8 doesn't count, and a pair is left out unless g(r), smoothed, then falls to under 1 and under 0.6 of the peak within the range gathered.

| T (K) | Pair | Peak (Å) | Height | Minimum (Å) | Of the second round the first | Of the first round the second |
| --- | --- | --- | --- | --- | --- | --- |
| 1610 | Ca–Ca | 3.58 | 1.7 | 4.95 | 2.24 | 2.24 |
| 1840 | Ca–Ca | 3.62 | 1.3 | 4.75 | 1.77 | 1.77 |
| 2070 | Ca–Ca | 3.62 | 1.5 | 4.80 | 1.85 | 1.85 |
| 1610 | Ca–Ni | 3.08 | 2.0 | 4.15 | 8.00 | 1.60 |
| 1840 | Ca–Ni | 3.03 | 2.0 | 4.15 | 8.23 | 1.65 |
| 2070 | Ca–Ni | 2.93 | 1.9 | 4.25 | 8.47 | 1.69 |
| 1610 | Ca–Sn | 3.28 | 2.9 | 4.45 | 7.26 | 2.42 |
| 1840 | Ca–Sn | 3.23 | 2.8 | 4.60 | 7.56 | 2.52 |
| 2070 | Ca–Sn | 3.23 | 2.6 | 4.65 | 7.45 | 2.48 |
| 1610 | Ni–Ni | 2.43 | 2.5 | 3.55 | 5.24 | 5.24 |
| 1840 | Ni–Ni | 2.48 | 2.4 | 3.50 | 4.95 | 4.95 |
| 2070 | Ni–Ni | 2.53 | 2.4 | 3.55 | 5.00 | 5.00 |
| 1610 | Ni–Sn | 2.58 | 4.0 | 3.70 | 4.26 | 7.10 |
| 1840 | Ni–Sn | 2.58 | 3.6 | 3.70 | 4.15 | 6.91 |
| 2070 | Ni–Sn | 2.58 | 3.3 | 3.80 | 4.22 | 7.03 |
| 1610 | Sn–Sn | 3.28 | 1.5 | 5.70 | 13.12 | 13.12 |

## Diffusion

The mean squared displacement of Ca, in Å²:

| Time (ps) | 1610 K | 1840 K | 2070 K |
| --- | --- | --- | --- |
| 0.1 | 0.46 | 0.53 | 0.63 |
| 0.2 | 0.60 | 0.73 | 0.91 |
| 0.3 | 0.80 | 0.99 | 1.26 |
| 0.4 | 0.96 | 1.21 | 1.59 |
| 0.7 | 1.41 | 1.84 | 2.51 |
| 1.2 | 2.04 | 2.81 | 3.99 |
| 1.9 | 2.88 | 4.16 | 5.91 |
| 3.1 | 4.18 | 6.54 | 9.17 |
| 5.0 | 6.06 | 10.17 | 14.55 |
| 7.5 | 8.74 | 15.17 | 21.28 |
| 10.0 | 11.48 | 20.13 | 28.14 |
| 12.5 | 13.33 | 24.94 | 34.52 |
| 15.0 | 15.82 | 30.30 | 41.61 |
| 17.5 | 18.14 | 36.65 | 47.80 |
| 20.0 | 20.36 | 43.41 | 54.00 |

The mean squared displacement of Ni, in Å²:

| Time (ps) | 1610 K | 1840 K | 2070 K |
| --- | --- | --- | --- |
| 0.1 | 0.36 | 0.43 | 0.50 |
| 0.2 | 0.67 | 0.84 | 1.03 |
| 0.3 | 0.93 | 1.20 | 1.52 |
| 0.4 | 1.16 | 1.53 | 1.99 |
| 0.7 | 1.82 | 2.49 | 3.39 |
| 1.2 | 2.85 | 4.04 | 5.65 |
| 1.9 | 4.24 | 6.18 | 8.75 |
| 3.1 | 6.56 | 9.83 | 13.92 |
| 5.0 | 10.30 | 15.59 | 21.85 |
| 7.5 | 15.33 | 23.42 | 32.67 |
| 10.0 | 20.14 | 31.18 | 43.57 |
| 12.5 | 24.86 | 39.01 | 54.03 |
| 15.0 | 29.58 | 47.85 | 63.76 |
| 17.5 | 34.53 | 56.14 | 73.11 |
| 20.0 | 39.39 | 65.28 | 82.53 |

The mean squared displacement of Sn, in Å²:

| Time (ps) | 1610 K | 1840 K | 2070 K |
| --- | --- | --- | --- |
| 0.1 | 0.22 | 0.26 | 0.30 |
| 0.2 | 0.52 | 0.63 | 0.75 |
| 0.3 | 0.76 | 0.93 | 1.16 |
| 0.4 | 0.95 | 1.19 | 1.54 |
| 0.7 | 1.46 | 1.90 | 2.57 |
| 1.2 | 2.22 | 2.98 | 4.18 |
| 1.9 | 3.25 | 4.42 | 6.42 |
| 3.1 | 4.86 | 6.87 | 10.15 |
| 5.0 | 7.38 | 10.53 | 15.90 |
| 7.5 | 10.93 | 15.67 | 23.49 |
| 10.0 | 14.16 | 20.46 | 30.88 |
| 12.5 | 17.09 | 25.52 | 37.80 |
| 15.0 | 20.35 | 31.25 | 43.94 |
| 17.5 | 23.72 | 36.23 | 50.12 |
| 20.0 | 26.94 | 41.96 | 56.49 |

D is a sixth of the slope between a tenth and four tenths of the run, with an error from resampling the atoms. The table has it in 10⁻⁵ cm²/s, which is a tenth of an Å²/ps.

| Element | 1610 K | 1840 K | 2070 K |
| --- | --- | --- | --- |
| Ca | 1.57 ± 0.18 | 3.63 ± 0.50 | 4.39 ± 0.73 |
| Ni | 3.21 ± 0.20 | 5.49 ± 0.27 | 6.72 ± 0.36 |
| Sn | 2.15 ± 0.18 | 3.47 ± 0.32 | 4.47 ± 0.31 |

## Viscosity

The viscosity is V/kT times the integral of a shear stress's correlation with itself. Five independent shear stresses were followed, each in two halves of the run, and the error is the standard error of those ten. The table has the integral in mPa s against its upper limit.

| Limit (ps) | 1610 K | 1840 K | 2070 K |
| --- | --- | --- | --- |
| 0.2 | 2.87 ± 0.15 | 2.19 ± 0.13 | 1.78 ± 0.12 |
| 0.4 | 3.62 ± 0.31 | 2.66 ± 0.22 | 2.08 ± 0.25 |
| 0.6 | 3.97 ± 0.37 | 2.78 ± 0.26 | 2.38 ± 0.33 |
| 0.8 | 4.17 ± 0.45 | 2.92 ± 0.37 | 2.49 ± 0.40 |
| 1.0 | 4.34 ± 0.52 | 3.11 ± 0.50 | 2.39 ± 0.46 |
| 1.2 | 4.57 ± 0.54 | 3.31 ± 0.56 | 2.48 ± 0.48 |
| 1.4 | 4.63 ± 0.58 | 3.40 ± 0.57 | 2.49 ± 0.48 |
| 1.6 | 4.78 ± 0.63 | 3.48 ± 0.59 | 2.41 ± 0.47 |
| 1.8 | 4.94 ± 0.68 | 3.68 ± 0.65 | 2.47 ± 0.50 |
| 2.0 | 5.06 ± 0.73 | 3.78 ± 0.74 | 2.45 ± 0.50 |
| 2.2 | 5.06 ± 0.77 | 3.91 ± 0.87 | 2.62 ± 0.53 |
| 2.4 | 5.21 ± 0.78 | 4.10 ± 0.88 | 2.55 ± 0.57 |
| 2.6 | 5.31 ± 0.81 | 4.13 ± 0.92 | 2.60 ± 0.62 |
| 2.8 | 5.25 ± 0.78 | 4.01 ± 0.99 | 2.70 ± 0.70 |
| 3.0 | 4.90 ± 0.78 | 3.80 ± 1.13 | 2.64 ± 0.77 |
| 3.2 | 4.77 ± 0.81 | 3.74 ± 1.24 | 2.71 ± 0.81 |
| 3.4 | 4.62 ± 0.86 | 3.55 ± 1.36 | 2.82 ± 0.87 |
| 3.6 | 4.55 ± 0.95 | 3.36 ± 1.39 | 2.75 ± 0.88 |
| 3.8 | 4.60 ± 0.98 | 3.36 ± 1.42 | 2.60 ± 0.91 |
| 4.0 | 4.63 ± 1.01 | 3.46 ± 1.49 | 2.59 ± 0.88 |

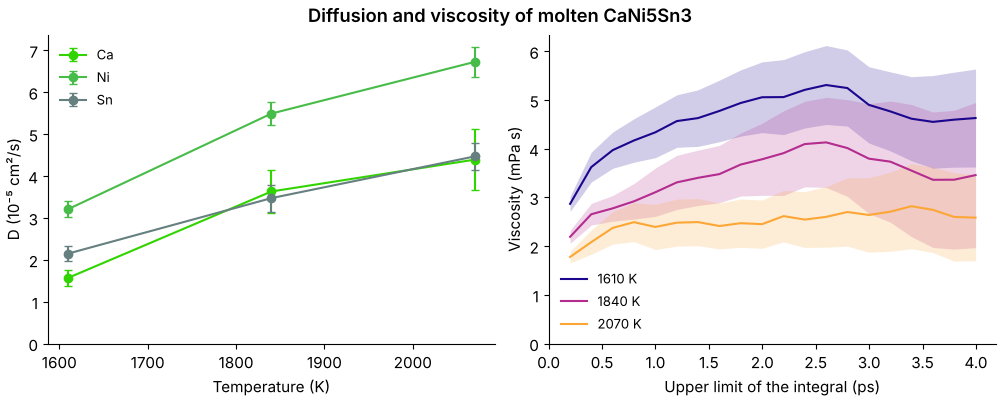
Each element's diffusion coefficient in molten CaNi5Sn3 against temperature (left), and the Green–Kubo integral of its shear stress with its standard error (right). Its noise grows with the limit, so a viscosity is read from the first stretch that rises by under 15%, if there is one, and leaves out any later drift.

Noise grows with the limit, so the value taken is the mean over the first stretch, from 0.6, 1, 1.4 or 2 ps to twice that, in which the integral rises by under 15%. Half that stretch's change is added to its error in quadrature. Failing such a stretch the last is used, and gives only a lower limit if the rise is larger than the error. At 1610 K it is 5.03 ± 0.78 mPa s, from 1.4 to 2.8 ps. At 1840 K it is 3.75 ± 1.14 mPa s, from 2 to 4 ps. At 2070 K it is 2.44 ± 0.42 mPa s, from 0.6 to 1.2 ps.
